# The vibrations of Ce3Sc5Al8O24

The nominal charges in Ce3Sc5Al8O24 are Ce +3, Sc +3, Al +3 and O -2. These are the harmonic vibrations of its low states, in a learned interatomic potential.

## S1, at 0.0 meV/atom

Harmonic phonons, in a supercell of 80 atoms: the mean frequency is 12.72 THz and the highest 26.83 THz.
At the few wave vectors tested for instability, no mode lies below 0.3i THz.
The zero-point energy is 78.9 meV/atom. The vibrational free energy is 57.8 meV/atom at 300 K and -124.4 at 900 K, with entropies of 1.92 and 4.75 k per atom.

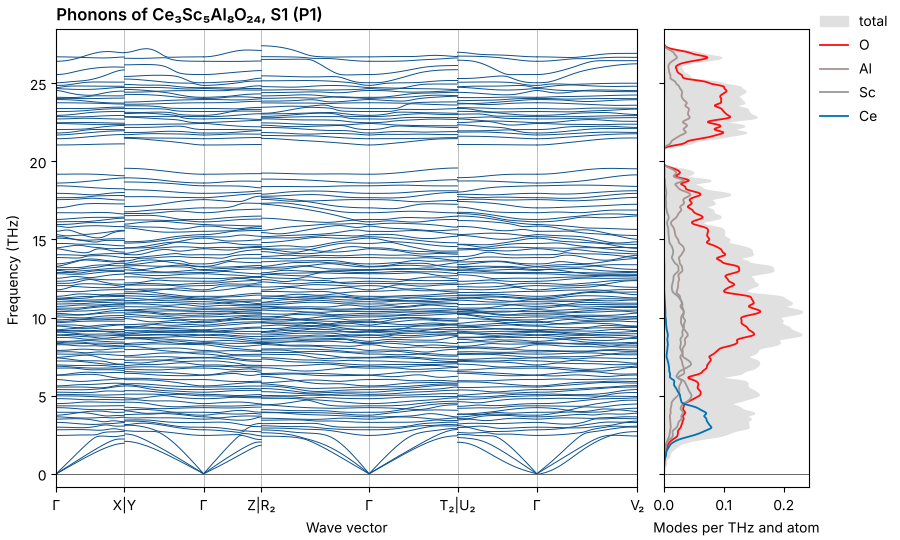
The phonon dispersion of S1, the lowest state, and its density of states by element, from finite displacements in a supercell of 640 atoms in the learned potential, with no splitting of longitudinal and transverse optical modes at Γ. No branch is imaginary by more than 0.1i THz. The top tenth of the frequency range, which ends near 27.4 THz, is 75% O and 24% Al by kinetic energy, and the lowest 15% of the modes are 40% Ce, 27% O and 22% Sc.

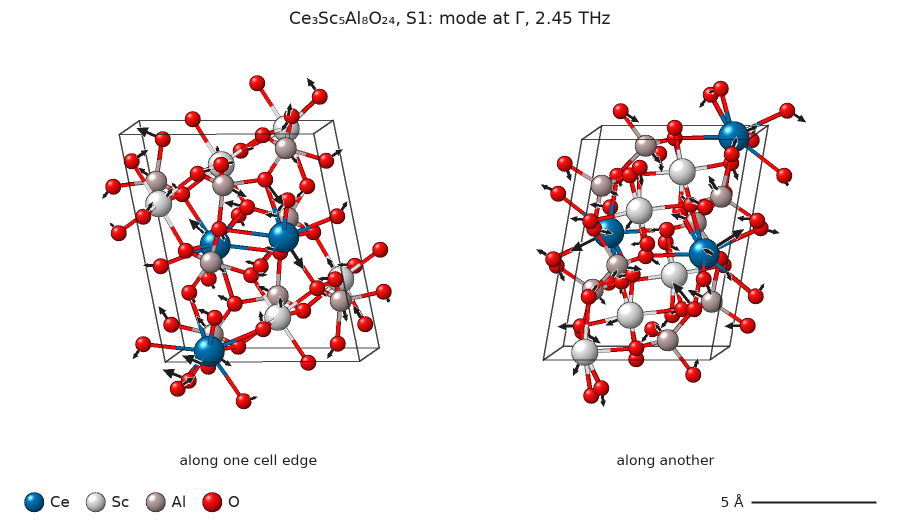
The lowest optical mode at Γ, in S1: 2.45 THz (82 cm⁻¹). By kinetic energy it is 72% Ce and 13% O. The arrows give the atoms' displacements, much enlarged and seen along two edges of the cell. Those under 15% of the largest are left out.

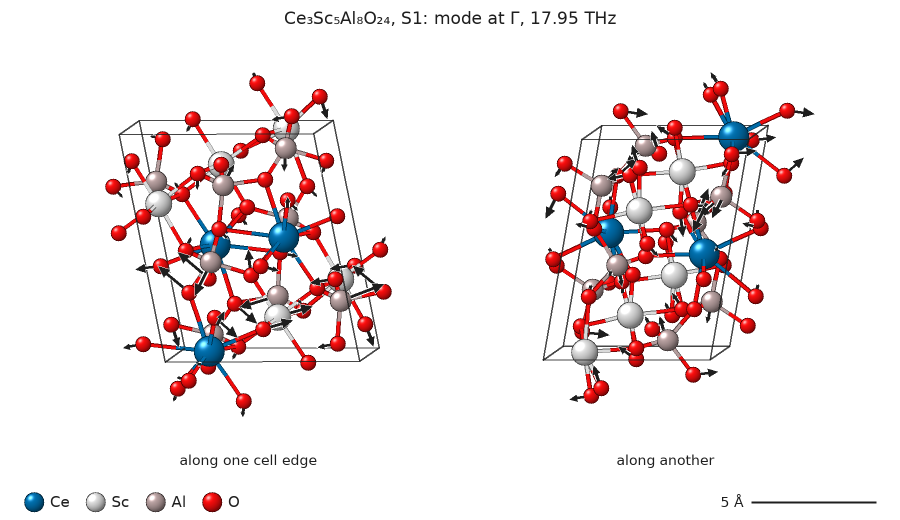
The mode at Γ in which Al carries most of the motion, in S1: 17.95 THz (599 cm⁻¹). By kinetic energy it is 52% Al and 47% O. The arrows give the atoms' displacements, much enlarged and seen along two edges of the cell. Those under 15% of the largest are left out.

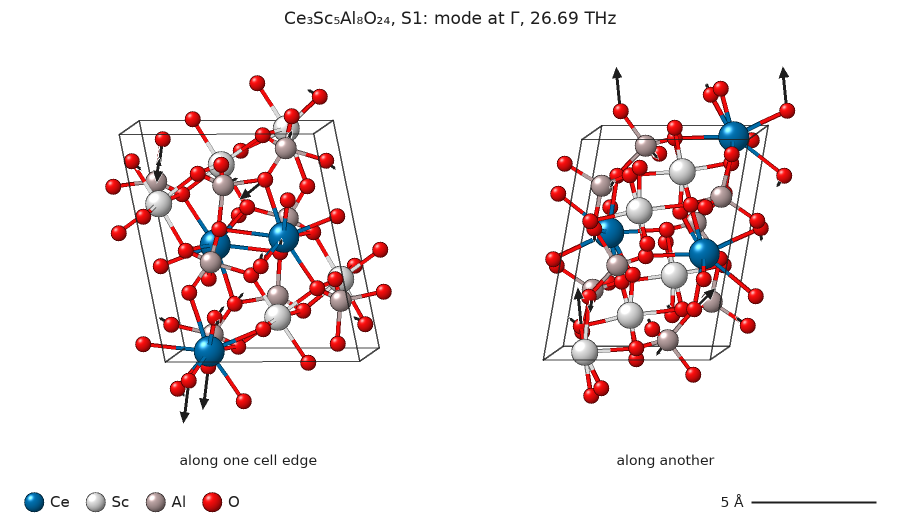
The highest mode at Γ, in S1: 26.69 THz (890 cm⁻¹). By kinetic energy it is 78% O and 22% Al. The arrows give the atoms' displacements, much enlarged and seen along two edges of the cell. Those under 15% of the largest are left out.

## S2, at +17.4 meV/atom

Harmonic phonons, in a supercell of 160 atoms: the mean frequency is 12.48 THz and the highest 24.17 THz.
At the few wave vectors tested for instability, no mode lies below 0.3i THz.
The zero-point energy is 77.4 meV/atom. The vibrational free energy is 58.3 meV/atom at 300 K and -119.3 at 900 K, with entropies of 1.81 and 4.67 k per atom.

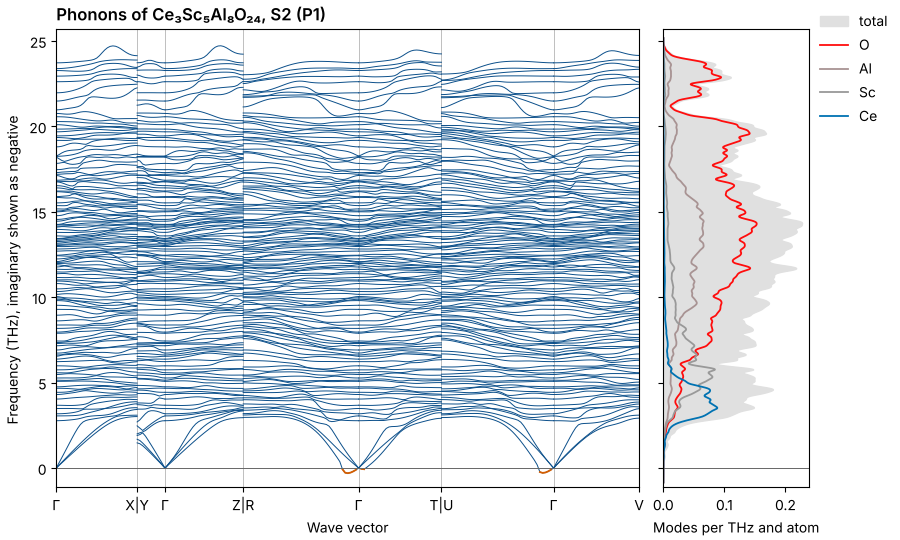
The phonon dispersion of S2, at +17.4 meV/atom, and its density of states by element, from finite displacements in a supercell of 1280 atoms in the learned potential, with no splitting of longitudinal and transverse optical modes at Γ. A branch dips to 0.30i THz, but only where it is interpolated: at the wave vectors that the supercell holds, none is imaginary. The top tenth of the frequency range, which ends near 24.7 THz, is 84% O by kinetic energy, and the lowest 15% of the modes are 42% Ce, 31% Sc and 18% O.

## S3, at +20.4 meV/atom

Harmonic phonons, in a supercell of 80 atoms: the mean frequency is 12.51 THz and the highest 24.19 THz.
At the few wave vectors tested for instability, no mode lies below 0.3i THz.
The zero-point energy is 77.6 meV/atom. The vibrational free energy is 59.0 meV/atom at 300 K and -117.2 at 900 K, with entropies of 1.79 and 4.64 k per atom.

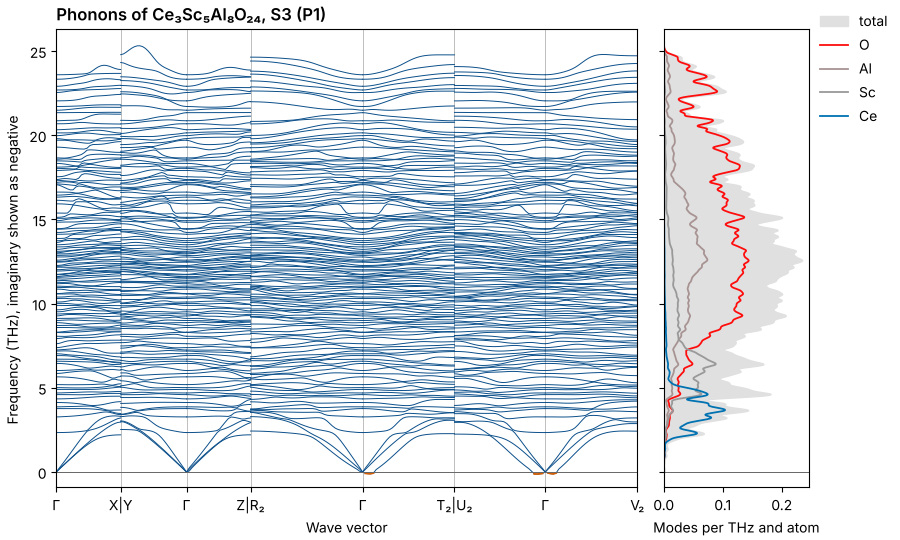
The phonon dispersion of S3, at +20.4 meV/atom, and its density of states by element, from finite displacements in a supercell of 1280 atoms in the learned potential, with no splitting of longitudinal and transverse optical modes at Γ. A branch dips to 0.13i THz, but only where it is interpolated: at the wave vectors that the supercell holds, none is imaginary. The top tenth of the frequency range, which ends near 25.2 THz, is 84% O by kinetic energy, and the lowest 15% of the modes are 45% Ce, 30% Sc and 16% O.
